# Photoelasticity: Zn4HI7, polymorph S24

The nominal charges in Zn4HI7 are Zn +2, H -1 and I -1.

The modes are from r²SCAN+rVV10, and the response to a field from r²SCAN, in our DFT code.

A strain changes the refractive indices. The photoelastic tensor p is the slope of the inverse of ε∞ against the strain.

The relaxed cell was strained in each of the six ways, in both senses, with the atoms held at their fractional places. The stress in GPa, positive in tension, and the forces in eV/Å are from r²SCAN+rVV10 on a mesh of 4×4×2 k-points. ε∞ is from r²SCAN on a mesh of 3×3×2. Shears are engineering strains, and tensors are listed as xx, yy, zz, yz, xz and xy. Our DFT code returned:

```
strain xx +1%
stress 0.4210 0.2518 0.2136 0.0000 -0.0727 0.0000
ε∞ 3.874527 4.002916 3.696981 0.000000 -0.061531 0.000000
H1 0.00000 -0.02854 0.00000
H2 0.00000 0.02854 0.00000
Zn1 0.01778 -0.02696 -0.01141
Zn2 -0.01778 -0.02696 0.01141
Zn3 0.00353 0.01239 0.00904
Zn4 0.00353 -0.01239 0.00904
Zn5 -0.00353 -0.01239 -0.00904
Zn6 0.01778 0.02696 -0.01141
Zn7 -0.00353 0.01239 -0.00904
Zn8 -0.01778 0.02696 0.01141
I1 -0.01156 0.00217 0.04434
I2 -0.02672 0.00700 0.03191
I3 0.00000 -0.05657 0.00000
I4 0.01156 0.00217 -0.04434
I5 0.10021 -0.02236 0.00360
I6 -0.02672 -0.00700 0.03191
I7 -0.01156 -0.00217 0.04434
I8 -0.10021 -0.02236 -0.00360
I9 0.01156 -0.00217 -0.04434
I10 0.02672 -0.00700 -0.03191
I11 -0.10021 0.02236 -0.00360
I12 0.10021 0.02236 0.00360
I13 0.00000 0.05657 0.00000
I14 0.02672 0.00700 -0.03191

strain xx -1%
stress -0.4287 -0.2592 -0.2325 0.0000 0.0744 0.0000
ε∞ 3.895128 4.046188 3.743087 0.000000 -0.066263 0.000000
H1 0.00000 0.03553 0.00000
H2 0.00000 -0.03553 0.00000
Zn1 -0.01693 0.02731 0.01879
Zn2 0.01693 0.02731 -0.01879
Zn3 -0.00275 -0.01487 -0.01086
Zn4 -0.00275 0.01487 -0.01086
Zn5 0.00275 0.01487 0.01086
Zn6 -0.01693 -0.02731 0.01879
Zn7 0.00275 -0.01487 0.01086
Zn8 0.01693 -0.02731 -0.01879
I1 0.01108 -0.00675 -0.04185
I2 0.02388 -0.01171 -0.03366
I3 0.00000 0.06415 0.00000
I4 -0.01108 -0.00675 0.04185
I5 -0.10255 0.02281 -0.00244
I6 0.02388 0.01171 -0.03366
I7 0.01108 0.00675 -0.04185
I8 0.10255 0.02281 0.00244
I9 -0.01108 0.00675 0.04185
I10 -0.02388 0.01171 0.03366
I11 0.10255 -0.02281 0.00244
I12 -0.10255 -0.02281 -0.00244
I13 0.00000 -0.06415 0.00000
I14 -0.02388 -0.01171 0.03366

strain yy +1%
stress 0.2526 0.4565 0.2367 0.0000 -0.0231 0.0000
ε∞ 3.864818 4.019177 3.702001 0.000000 -0.061818 0.000000
H1 0.00000 -0.00778 0.00000
H2 0.00000 0.00778 0.00000
Zn1 0.02128 0.00674 0.02974
Zn2 -0.02128 0.00674 -0.02974
Zn3 -0.00539 0.00224 0.00269
Zn4 -0.00539 -0.00224 0.00269
Zn5 0.00539 -0.00224 -0.00269
Zn6 0.02128 -0.00674 0.02974
Zn7 0.00539 0.00224 -0.00269
Zn8 -0.02128 -0.00674 -0.02974
I1 -0.00228 -0.00085 0.05204
I2 -0.00618 -0.03263 0.05652
I3 0.00000 -0.07150 0.00000
I4 0.00228 -0.00085 -0.05204
I5 0.04864 -0.00432 0.01145
I6 -0.00618 0.03263 0.05652
I7 -0.00228 0.00085 0.05204
I8 -0.04864 -0.00432 -0.01145
I9 0.00228 0.00085 -0.05204
I10 0.00618 0.03263 -0.05652
I11 -0.04864 0.00432 -0.01145
I12 0.04864 0.00432 0.01145
I13 0.00000 0.07150 0.00000
I14 0.00618 -0.03263 -0.05652

strain yy -1%
stress -0.2584 -0.4680 -0.2580 0.0000 0.0169 0.0000
ε∞ 3.904858 4.030078 3.738045 0.000000 -0.065885 0.000000
H1 0.00000 0.01352 0.00000
H2 0.00000 -0.01352 0.00000
Zn1 -0.01996 -0.01267 -0.02700
Zn2 0.01996 -0.01267 0.02700
Zn3 0.00685 -0.00257 -0.00455
Zn4 0.00685 0.00257 -0.00455
Zn5 -0.00685 0.00257 0.00455
Zn6 -0.01996 0.01267 -0.02700
Zn7 -0.00685 -0.00257 0.00455
Zn8 0.01996 0.01267 0.02700
I1 0.00121 -0.00300 -0.05017
I2 0.00169 0.03227 -0.06105
I3 0.00000 0.07652 0.00000
I4 -0.00121 -0.00300 0.05017
I5 -0.04881 0.00256 -0.01215
I6 0.00169 -0.03227 -0.06105
I7 0.00121 0.00300 -0.05017
I8 0.04881 0.00256 0.01215
I9 -0.00121 0.00300 0.05017
I10 -0.00169 -0.03227 0.06105
I11 0.04881 -0.00256 0.01215
I12 -0.04881 -0.00256 -0.01215
I13 0.00000 -0.07652 0.00000
I14 -0.00169 0.03227 0.06105

strain zz +1%
stress 0.2216 0.2433 0.4154 0.0000 0.0233 0.0000
ε∞ 3.864269 4.003747 3.706620 0.000000 -0.067212 0.000000
H1 0.00000 -0.03913 0.00000
H2 0.00000 0.03913 0.00000
Zn1 -0.03376 0.00983 0.00182
Zn2 0.03376 0.00983 -0.00182
Zn3 0.00516 -0.02250 -0.01902
Zn4 0.00516 0.02250 -0.01902
Zn5 -0.00516 0.02250 0.01902
Zn6 -0.03376 -0.00983 0.00182
Zn7 -0.00516 -0.02250 0.01902
Zn8 0.03376 -0.00983 -0.00182
I1 -0.00305 0.00345 0.10010
I2 -0.01824 -0.01100 0.06275
I3 0.00000 -0.03946 0.00000
I4 0.00305 0.00345 -0.10010
I5 0.03970 0.02485 0.02926
I6 -0.01824 0.01100 0.06275
I7 -0.00305 -0.00345 0.10010
I8 -0.03970 0.02485 -0.02926
I9 0.00305 -0.00345 -0.10010
I10 0.01824 0.01100 -0.06275
I11 -0.03970 -0.02485 -0.02926
I12 0.03970 -0.02485 0.02926
I13 0.00000 0.03946 0.00000
I14 0.01824 -0.01100 -0.06275

strain zz -1%
stress -0.2243 -0.2512 -0.4365 0.0000 -0.0344 0.0000
ε∞ 3.905338 4.045501 3.733495 0.000000 -0.060385 0.000000
H1 0.00000 0.04752 0.00000
H2 0.00000 -0.04752 0.00000
Zn1 0.04029 -0.01334 0.00430
Zn2 -0.04029 -0.01334 -0.00430
Zn3 -0.00463 0.02423 0.01789
Zn4 -0.00463 -0.02423 0.01789
Zn5 0.00463 -0.02423 -0.01789
Zn6 0.04029 0.01334 0.00430
Zn7 0.00463 0.02423 -0.01789
Zn8 -0.04029 0.01334 -0.00430
I1 0.00230 -0.00810 -0.09907
I2 0.01560 0.00818 -0.06404
I3 0.00000 0.04461 0.00000
I4 -0.00230 -0.00810 0.09907
I5 -0.03956 -0.02933 -0.03084
I6 0.01560 -0.00818 -0.06404
I7 0.00230 0.00810 -0.09907
I8 0.03956 -0.02933 0.03084
I9 -0.00230 0.00810 0.09907
I10 -0.01560 -0.00818 0.06404
I11 0.03956 0.02933 0.03084
I12 -0.03956 0.02933 -0.03084
I13 0.00000 -0.04461 0.00000
I14 -0.01560 0.00818 0.06404

strain yz +2%
stress -0.0061 -0.0143 -0.0214 0.5230 -0.0046 -0.0284
ε∞ 3.884820 4.024591 3.720306 0.010324 -0.063913 0.003110
H1 -0.03961 0.00334 -0.08977
H2 0.03961 -0.00334 0.08977
Zn1 0.09980 0.02754 0.01602
Zn2 0.09631 -0.03414 0.01680
Zn3 -0.12613 0.01722 -0.05288
Zn4 0.12705 0.01357 0.05254
Zn5 0.12613 -0.01722 0.05288
Zn6 -0.09631 0.03414 -0.01680
Zn7 -0.12705 -0.01357 -0.05254
Zn8 -0.09980 -0.02754 -0.01602
I1 0.06454 0.09779 0.00731
I2 -0.05734 0.11525 -0.03243
I3 0.06466 0.00577 -0.08393
I4 0.06551 -0.10565 0.01469
I5 0.04858 0.02278 0.04395
I6 0.05398 0.11332 0.02264
I7 -0.06551 0.10565 -0.01469
I8 0.05213 -0.03013 0.04811
I9 -0.06454 -0.09779 -0.00731
I10 0.05734 -0.11525 0.03243
I11 -0.04858 -0.02278 -0.04395
I12 -0.05213 0.03013 -0.04811
I13 -0.06466 -0.00577 0.08393
I14 -0.05398 -0.11332 -0.02264

strain yz -2%
stress -0.0061 -0.0143 -0.0214 -0.5230 -0.0046 0.0284
ε∞ 3.884820 4.024591 3.720306 -0.010324 -0.063913 -0.003110
H1 0.03961 0.00334 0.08977
H2 -0.03961 -0.00334 -0.08977
Zn1 -0.09631 -0.03414 -0.01680
Zn2 -0.09980 0.02754 -0.01602
Zn3 0.12705 -0.01357 0.05254
Zn4 -0.12613 -0.01722 -0.05288
Zn5 -0.12705 0.01357 -0.05254
Zn6 0.09980 -0.02754 0.01602
Zn7 0.12613 0.01722 0.05288
Zn8 0.09631 0.03414 0.01680
I1 -0.06551 -0.10565 -0.01469
I2 0.05398 -0.11332 0.02264
I3 -0.06466 0.00577 0.08393
I4 -0.06454 0.09779 -0.00731
I5 -0.05213 -0.03013 -0.04811
I6 -0.05734 -0.11525 -0.03243
I7 0.06454 -0.09779 0.00731
I8 -0.04858 0.02278 -0.04395
I9 0.06551 0.10565 0.01469
I10 -0.05398 0.11332 -0.02264
I11 0.05213 0.03013 0.04811
I12 0.04858 -0.02278 0.04395
I13 0.06466 -0.00577 -0.08393
I14 0.05734 0.11525 0.03243

strain xz +2%
stress -0.1561 -0.0477 0.0391 0.0000 0.4884 0.0000
ε∞ 3.884470 4.021034 3.708295 0.000000 -0.057641 0.000000
H1 0.00000 -0.03654 0.00000
H2 0.00000 0.03654 0.00000
Zn1 -0.04613 0.09945 -0.08916
Zn2 0.04613 0.09945 0.08916
Zn3 0.02138 -0.13509 0.00123
Zn4 0.02138 0.13509 0.00123
Zn5 -0.02138 0.13509 -0.00123
Zn6 -0.04613 -0.09945 -0.08916
Zn7 -0.02138 -0.13509 -0.00123
Zn8 0.04613 -0.09945 0.08916
I1 0.09641 0.06947 -0.01167
I2 0.06525 -0.05098 -0.04251
I3 0.00000 0.06923 0.00000
I4 -0.09641 0.06947 0.01167
I5 0.00148 0.05834 0.08967
I6 0.06525 0.05098 -0.04251
I7 0.09641 -0.06947 -0.01167
I8 -0.00148 0.05834 -0.08967
I9 -0.09641 -0.06947 0.01167
I10 -0.06525 0.05098 0.04251
I11 -0.00148 -0.05834 -0.08967
I12 0.00148 -0.05834 0.08967
I13 0.00000 -0.06923 0.00000
I14 -0.06525 -0.05098 0.04251

strain xz -2%
stress 0.1382 0.0324 -0.0763 0.0000 -0.4936 0.0000
ε∞ 3.885303 4.028218 3.732464 0.000000 -0.069836 0.000000
H1 0.00000 0.04676 0.00000
H2 0.00000 -0.04676 0.00000
Zn1 0.05353 -0.10043 0.09578
Zn2 -0.05353 -0.10043 -0.09578
Zn3 -0.02182 0.13408 -0.00225
Zn4 -0.02182 -0.13408 -0.00225
Zn5 0.02182 -0.13408 0.00225
Zn6 0.05353 0.10043 0.09578
Zn7 0.02182 0.13408 0.00225
Zn8 -0.05353 0.10043 -0.09578
I1 -0.09468 -0.07227 0.00682
I2 -0.06391 0.04483 0.03595
I3 0.00000 -0.05833 0.00000
I4 0.09468 -0.07227 -0.00682
I5 -0.00686 -0.06170 -0.09303
I6 -0.06391 -0.04483 0.03595
I7 -0.09468 0.07227 0.00682
I8 0.00686 -0.06170 0.09303
I9 0.09468 0.07227 -0.00682
I10 0.06391 -0.04483 -0.03595
I11 0.00686 0.06170 0.09303
I12 -0.00686 0.06170 -0.09303
I13 0.00000 0.05833 0.00000
I14 0.06391 0.04483 -0.03595

strain xy +2%
stress -0.0110 -0.0157 -0.0141 -0.0285 0.0008 0.5702
ε∞ 3.885104 4.025123 3.720114 0.002944 -0.063852 0.012511
H1 -0.07484 0.00318 -0.05330
H2 0.07484 -0.00318 0.05330
Zn1 -0.05360 0.03646 0.12316
Zn2 -0.05151 -0.03521 0.11810
Zn3 0.03562 -0.01575 -0.15427
Zn4 -0.03408 -0.01158 0.15167
Zn5 -0.03562 0.01575 0.15427
Zn6 0.05151 0.03521 -0.11810
Zn7 0.03408 0.01158 -0.15167
Zn8 0.05360 -0.03646 -0.12316
I1 0.00414 -0.00180 0.07016
I2 0.01768 -0.00902 -0.06906
I3 -0.13812 0.00674 0.07791
I4 0.00441 -0.00287 0.07161
I5 -0.04791 0.10845 0.06993
I6 -0.01617 -0.00485 0.06323
I7 -0.00441 0.00287 -0.07161
I8 -0.03844 -0.10757 0.07075
I9 -0.00414 0.00180 -0.07016
I10 -0.01768 0.00902 0.06906
I11 0.04791 -0.10845 -0.06993
I12 0.03844 0.10757 -0.07075
I13 0.13812 -0.00674 -0.07791
I14 0.01617 0.00485 -0.06323

strain xy -2%
stress -0.0110 -0.0157 -0.0141 0.0285 0.0008 -0.5702
ε∞ 3.885104 4.025123 3.720114 -0.002944 -0.063852 -0.012511
H1 0.07484 0.00318 0.05330
H2 -0.07484 -0.00318 -0.05330
Zn1 0.05151 -0.03521 -0.11810
Zn2 0.05360 0.03646 -0.12316
Zn3 -0.03408 0.01158 0.15167
Zn4 0.03562 0.01575 -0.15427
Zn5 0.03408 -0.01158 -0.15167
Zn6 -0.05360 -0.03646 0.12316
Zn7 -0.03562 -0.01575 0.15427
Zn8 -0.05151 0.03521 0.11810
I1 -0.00441 -0.00287 -0.07161
I2 -0.01617 0.00485 0.06323
I3 0.13812 0.00674 -0.07791
I4 -0.00414 -0.00180 -0.07016
I5 0.03844 -0.10757 -0.07075
I6 0.01768 0.00902 -0.06906
I7 0.00414 0.00180 0.07016
I8 0.04791 0.10845 -0.06993
I9 0.00441 0.00287 0.07161
I10 0.01617 -0.00485 -0.06323
I11 -0.03844 0.10757 0.07075
I12 -0.04791 -0.10845 0.06993
I13 -0.13812 -0.00674 0.07791
I14 -0.01768 -0.00902 0.06906
```

For the strain xx, ε∞ xx has the slope (3.874527 − 3.895128)/0.02 = -1.0301. The slope of the inverse is −ε∞⁻¹ (slope) ε∞⁻¹. Here and for the indices, ε∞ is the unstrained one of the permittivity's run, from a mesh of 3×3×2, whose xx, yy, zz, yz, xz and xy are 3.8968, 4.0453, 3.7218, 0.0000, -0.0650, 0.0000. With the light's pairs xx, yy, zz, yz, xz and xy as rows and the strains as columns, and averaged over the symmetry, p with the atoms held is:

```
 0.067   0.131   0.136   0.000   0.001   0.000
 0.132   0.033   0.128   0.000   0.011   0.000
 0.166   0.130   0.098   0.000   0.043   0.000
 0.000   0.000   0.000  -0.034   0.000  -0.010
-0.012  -0.010   0.028   0.000  -0.020   0.000
 0.000   0.000   0.000  -0.010   0.000  -0.040
```

The strain's forces shift the atoms by the inverse of the force constants times those forces, and the Raman tensors turn the shifts into a further change of ε∞, 4π/V times their product. That adds:

```
 0.143   0.082   0.111   0.000  -0.010   0.000
 0.071   0.090   0.098   0.000  -0.008   0.000
 0.141   0.156   0.238   0.000  -0.003   0.000
 0.000   0.000   0.000   0.038   0.000   0.002
 0.015   0.010   0.025   0.000   0.057   0.000
 0.000   0.000   0.000  -0.002   0.000   0.024
```

So the whole tensor is:

```
 0.210   0.214   0.247   0.000  -0.009   0.000
 0.203   0.123   0.226   0.000   0.003   0.000
 0.307   0.286   0.336   0.000   0.040   0.000
 0.000   0.000   0.000   0.003   0.000  -0.009
 0.003   0.001   0.052   0.000   0.036   0.000
 0.000   0.000   0.000  -0.012   0.000  -0.016
```

The strain xx was repeated from a mesh of 4×4×2, which returned these values of ε∞ for its two senses:

```
3.886157 4.021660 3.697495 0.000000 -0.062356 0.000000
3.907302 4.066135 3.743639 0.000000 -0.067147 0.000000
```

Its largest entry is p₃₃ = 0.336. The entries with the atoms held miss the crystal's symmetry by up to 0.0000, the tests of the frequencies move the ions' part by up to 0.0005, and an error of 1% in every Raman tensor, half of the largest change that the finer mesh made in a tensor's square, by up to 0.0027. That repeat moves its column by up to 0.0037. In quadrature, and rounded up, that is ±0.005. The cutoff and the size of the strains weren't tested.

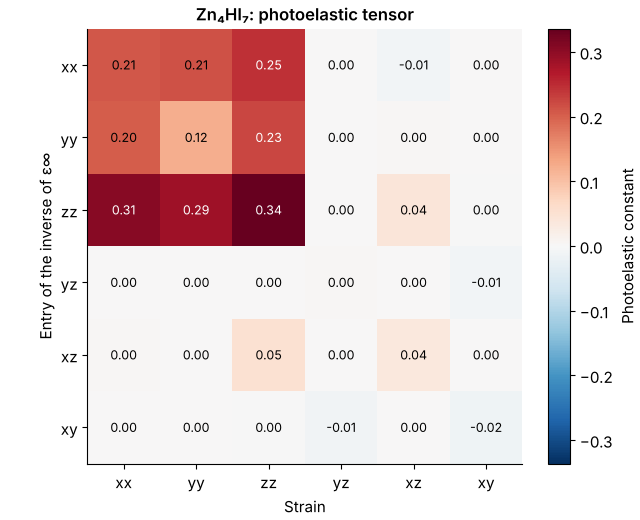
The photoelastic constants of polymorph S24 of Zn4HI7, with the atoms free: the change of each entry of the inverse of ε∞ for each strain.

The same stresses and forces give the elastic constants in GPa, with the atoms free:

```
20.4  12.4   7.5   0.0  -2.3   0.0
12.4  29.1   7.3   0.0  -0.3   0.0
 7.5   7.3  12.5   0.0   3.2   0.0
 0.0   0.0   0.0   6.1   0.0  -1.3
-2.3  -0.3   3.2   0.0   7.3   0.0
 0.0   0.0   0.0  -1.3   0.0  12.8
```

Their inverse gives the strains for a pressure of 1 GPa as -1.2622, -1.0420, -7.3169, 0.0000, 2.7621, 0.0000%. Through p, ε∞ then changes by 0.35084, 0.33204 and 0.41896 along x, y and z, and over 2n that is 0.08886, 0.08254 and 0.10858 in the index for each GPa.

Sound bends light in proportion to n⁶p²/ρv³. The density ρ is 4473 kg/m³, and the speed v of a compression along each axis, taken as √(C/ρ) with that axis's own constant, is 2134, 2549 and 1674 m/s. With the light's polarisation as rows and the sound's direction as columns, the figures in 10⁻¹⁵ s³/kg are:

```
 60.04   36.44  171.91
 63.04   13.63  160.70
111.97   56.80  277.81
```

That leaves out the coupling to shear waves along an axis of low symmetry.

The error bars are numerical, and rounded up. They leave out the functional's own error, which is usually the larger, and all effects of temperature.

```
Our DFT code, r²SCAN+rVV10, the stress and forces of a strained cell: 24 atoms (C2/c at rest), 4×4×2 k-points, 500 eV, 61 s (median of 12 runs) on 16 CPU threads (Intel(R) Xeon(R) Processor @ 2.30GHz)
Our DFT code, r²SCAN, ε∞ of a strained cell: 24 atoms (C2/c at rest), 3×3×2 k-points, 500 eV, 8.7 min (median of 12 runs) on 16 CPU threads (Intel(R) Xeon(R) Processor @ 2.30GHz)
Our DFT code, r²SCAN, ε∞ of a strained cell, from a finer mesh: 24 atoms (C2/c at rest), 4×4×2 k-points, 500 eV, 18.3 min (median of 2 runs) on 16 CPU threads (Intel(R) Xeon(R) Processor @ 2.30GHz)
```
